# Piezoelectricity, polarisation and second harmonics: BeCr2Pt2F12, polymorph S10

The nominal charges in BeCr2Pt2F12 are Be +2, Cr +3, Pt +2 and F -1.

## Strained cells

The point group 1 has no inversion centre, so a strain can polarise the crystal. The relaxed cell was strained in each of the six ways, in both senses, with the atoms held at their fractional places. Each cell gave its polarisation as a Berry phase, its stress and its forces, in r²SCAN+rVV10 with a Hubbard U of 3.2 eV on Cr and 3.31 eV on Pt in our DFT code, on a mesh of 8×7×2 k-points. Shears are engineering strains, and a positive stress is a tension. The phases are along the cell's three vectors, in cycles, and only their changes mean anything. For each cell our DFT code printed the axis, the mesh, and the electronic, ionic and total phases, and returned the stress in GPa, as xx, yy, zz, yz, xz and xy, and the forces in eV/Å:

```
strain xx +1%
b1 8×7×2 -0.41393765 149.42375219 149.00981454
b2 8×7×2 0.62358470 130.07252875 130.69611345
b3 8×7×2 -0.07962714 145.07313747 144.99351032
stress 2.1188 1.1278 1.0907 -0.0076 0.1774 0.0647
Be1 -0.09738 0.07969 0.00797
Be2 -0.09749 -0.06659 0.00575
F1 -0.00870 0.03238 -0.05552
F2 -0.00068 -0.03749 -0.04166
F3 -0.01013 0.03770 -0.04825
F4 0.00412 -0.02961 -0.05550
F5 0.00832 0.04163 0.04377
F6 -0.00164 -0.02818 0.05125
F7 0.00246 -0.03548 0.04419
F8 0.00577 0.03152 0.05689
F9 -0.00053 0.05505 0.00515
F10 0.04011 -0.05651 0.01202
F11 -0.06968 -0.07713 -0.10997
F12 -0.05558 0.07509 -0.00807
F13 0.05265 0.07257 0.00749
F14 0.07120 -0.07639 0.11109
F15 0.03531 0.02278 -0.04359
F16 -0.01557 0.07794 0.01458
F17 0.09244 0.03478 0.08881
F18 0.14784 -0.02360 0.00907
F19 -0.08779 -0.02502 -0.04002
F20 -0.05146 -0.07855 -0.03774
F21 -0.00370 0.05535 -0.00239
F22 -0.03969 -0.05634 -0.01394
F23 -0.06808 -0.03971 0.02344
F24 0.16247 0.01507 -0.00986
Cr1 -0.02179 0.01601 0.00061
Cr2 0.01947 0.01594 0.00105
Cr3 0.00181 0.00139 0.00060
Cr4 -0.00314 -0.00288 -0.01536
Pt1 -0.00128 -0.08185 -0.00022
Pt2 -0.01593 -0.00307 -0.00018
Pt3 0.01172 0.02665 0.01401
Pt4 -0.00546 0.02684 -0.01534

strain xx -1%
b1 8×7×2 -0.41813966 149.42375219 149.00561253
b2 8×7×2 0.62370470 130.07252875 130.69623345
b3 8×7×2 -0.07968146 145.07313747 144.99345600
stress -2.2190 -1.2025 -1.1677 0.0055 -0.1951 -0.0680
Be1 0.11416 -0.08585 -0.00883
Be2 0.11525 0.07195 -0.00498
F1 0.00913 -0.03442 0.05827
F2 0.00102 0.03969 0.04348
F3 0.01054 -0.04012 0.05009
F4 -0.00453 0.03154 0.05795
F5 -0.00863 -0.04397 -0.04552
F6 0.00165 0.02950 -0.05420
F7 -0.00276 0.03726 -0.04612
F8 -0.00605 -0.03331 -0.05963
F9 0.00044 -0.05743 -0.00641
F10 -0.04174 0.05939 -0.01500
F11 0.07689 0.08055 0.11952
F12 0.05619 -0.07803 0.00686
F13 -0.05367 -0.07650 -0.00601
F14 -0.07830 0.07977 -0.12051
F15 -0.03610 -0.02404 0.04566
F16 0.01668 -0.08031 -0.01672
F17 -0.09791 -0.03827 -0.09735
F18 -0.16570 0.02230 -0.00966
F19 0.08898 0.02644 0.04204
F20 0.05594 0.08267 0.04318
F21 0.00344 -0.05742 0.00363
F22 0.04085 0.05929 0.01659
F23 0.06810 0.04072 -0.02343
F24 -0.18015 -0.01297 0.01060
Cr1 0.02384 -0.01723 -0.00041
Cr2 -0.02078 -0.01703 -0.00084
Cr3 -0.00258 -0.00038 -0.00054
Cr4 0.00321 0.00319 0.01635
Pt1 0.00106 0.09237 -0.00010
Pt2 0.01687 0.00326 0.00048
Pt3 -0.01194 -0.03131 -0.01185
Pt4 0.00659 -0.03133 0.01354

strain yy +1%
b1 8×7×2 -0.41724493 149.42375219 149.00650726
b2 8×7×2 0.61743538 130.07252875 130.68996414
b3 8×7×2 -0.07973473 145.07313747 144.99340273
stress 1.1207 2.2482 0.7686 -0.0633 -0.1237 0.0524
Be1 0.04381 0.04285 0.00446
Be2 0.04817 -0.05400 0.00641
F1 -0.04507 0.08566 -0.03438
F2 0.04316 -0.08985 -0.03623
F3 -0.04277 0.07917 -0.03632
F4 0.03712 -0.08053 -0.03821
F5 0.04941 0.08697 0.03529
F6 -0.03558 -0.08328 0.03775
F7 -0.04132 -0.08837 0.03836
F8 0.04310 0.08361 0.03464
F9 -0.01487 0.05820 0.00876
F10 0.02988 -0.05666 0.02181
F11 0.08516 -0.14854 -0.01707
F12 -0.12966 0.19777 -0.05934
F13 0.12878 0.20012 0.05953
F14 -0.08546 -0.15081 0.01760
F15 0.01893 -0.01649 0.01352
F16 0.01657 0.10777 -0.02651
F17 0.00164 -0.05438 -0.04957
F18 -0.02817 -0.14428 0.01229
F19 -0.03509 0.01602 0.01129
F20 0.01134 -0.04910 0.02910
F21 0.01190 0.05822 -0.00657
F22 -0.03134 -0.05712 -0.02290
F23 -0.05810 -0.01022 0.01227
F24 -0.03344 0.15476 -0.00528
Cr1 -0.01384 0.00960 0.04426
Cr2 0.01363 0.00546 -0.04739
Cr3 -0.00172 0.00117 0.03812
Cr4 0.00198 0.00659 -0.03680
Pt1 -0.00032 0.01647 -0.00094
Pt2 0.00873 0.00749 -0.00721
Pt3 0.10850 -0.06587 0.00961
Pt4 -0.10503 -0.06843 -0.01022

strain yy -1%
b1 8×7×2 -0.41483693 149.42375219 149.00891527
b2 8×7×2 0.62987328 130.07252875 130.70240203
b3 8×7×2 -0.07957433 145.07313747 144.99356313
stress -1.2104 -2.3824 -0.8134 0.0664 0.1336 -0.0550
Be1 -0.05104 -0.05202 -0.00391
Be2 -0.05439 0.06215 -0.00714
F1 0.05221 -0.09426 0.03437
F2 -0.05032 0.09866 0.03700
F3 0.04999 -0.08762 0.03667
F4 -0.04426 0.08941 0.03836
F5 -0.05678 -0.09512 -0.03578
F6 0.04224 0.09182 -0.03846
F7 0.04840 0.09689 -0.03924
F8 -0.05003 -0.09182 -0.03468
F9 0.01486 -0.05754 -0.00936
F10 -0.03107 0.05680 -0.02410
F11 -0.09415 0.15709 0.01721
F12 0.14220 -0.21244 0.06424
F13 -0.14205 -0.21664 -0.06412
F14 0.09485 0.15972 -0.01756
F15 -0.01961 0.01730 -0.01422
F16 -0.01829 -0.10949 0.02827
F17 -0.00150 0.05600 0.05242
F18 0.03522 0.15588 -0.01294
F19 0.03537 -0.01716 -0.01244
F20 -0.01217 0.04907 -0.03107
F21 -0.01227 -0.05728 0.00725
F22 0.03221 0.05737 0.02489
F23 0.06027 0.01042 -0.01312
F24 0.04059 -0.16576 0.00548
Cr1 0.01483 -0.01040 -0.04505
Cr2 -0.01429 -0.00575 0.04846
Cr3 0.00234 -0.00128 -0.03828
Cr4 -0.00207 -0.00657 0.03831
Pt1 0.00013 -0.02125 0.00061
Pt2 -0.00893 -0.00733 0.00726
Pt3 -0.11708 0.07400 -0.00886
Pt4 0.11459 0.07714 0.00964

strain zz +1%
b1 8×7×2 -0.41678476 149.42375219 149.00696743
b2 8×7×2 0.62366297 130.07252875 130.69619172
b3 8×7×2 -0.07958831 145.07313747 144.99354916
stress 1.0862 0.7647 2.3514 -0.0555 0.1889 0.0952
Be1 0.03824 -0.11892 -0.00249
Be2 0.05341 0.10975 -0.00379
F1 0.04099 -0.02593 -0.09378
F2 -0.04470 0.02218 -0.09431
F3 0.04506 -0.02387 -0.10138
F4 -0.04283 0.02188 -0.07632
F5 -0.04244 -0.02463 0.12258
F6 0.04538 0.02204 0.07527
F7 0.04432 0.02262 0.09269
F8 -0.04181 -0.02629 0.09638
F9 -0.00261 0.07993 -0.05533
F10 -0.00070 -0.07764 -0.02847
F11 -0.08396 -0.02700 -0.10501
F12 0.02407 -0.03070 -0.03203
F13 -0.02504 -0.03284 0.03269
F14 0.08399 -0.02634 0.10455
F15 0.03394 -0.01385 0.02174
F16 -0.00634 0.12410 0.02256
F17 0.07508 -0.04788 -0.04240
F18 0.00913 -0.00513 -0.00998
F19 -0.08406 0.01927 0.02316
F20 -0.02516 -0.07341 0.02417
F21 0.00040 0.08095 0.05471
F22 0.00124 -0.07713 0.03240
F23 -0.09470 -0.01439 -0.04488
F24 0.00903 0.01063 -0.01594
Cr1 -0.01000 0.01007 -0.07107
Cr2 0.01034 0.01068 0.06997
Cr3 0.00701 0.00772 -0.07123
Cr4 -0.00429 0.00445 0.07929
Pt1 -0.00018 0.02668 -0.00009
Pt2 -0.01471 0.00744 -0.00271
Pt3 -0.05877 0.03353 -0.01482
Pt4 0.06067 0.03205 0.01395

strain zz -1%
b1 8×7×2 -0.41529051 149.42375219 149.00846168
b2 8×7×2 0.62350920 130.07252875 130.69603796
b3 8×7×2 -0.07971874 145.07313747 144.99341872
stress -1.1725 -0.8176 -2.4944 0.0580 -0.2077 -0.1032
Be1 -0.04332 0.12873 0.00343
Be2 -0.05794 -0.11994 0.00500
F1 -0.04460 0.02878 0.09777
F2 0.04838 -0.02489 0.09839
F3 -0.04913 0.02707 0.10588
F4 0.04597 -0.02448 0.07877
F5 0.04648 0.02806 -0.12978
F6 -0.04929 -0.02440 -0.07791
F7 -0.04803 -0.02576 -0.09668
F8 0.04573 0.02960 -0.10079
F9 -0.00065 -0.08582 0.06275
F10 0.00384 0.08356 0.03416
F11 0.08867 0.02831 0.10812
F12 -0.02539 0.03234 0.03201
F13 0.02589 0.03344 -0.03241
F14 -0.08842 0.02773 -0.10738
F15 -0.03613 0.01474 -0.02481
F16 0.00746 -0.13189 -0.02513
F17 -0.07896 0.05153 0.04773
F18 -0.00825 0.00497 0.01139
F19 0.09007 -0.02103 -0.02686
F20 0.02580 0.07834 -0.02676
F21 0.00225 -0.08666 -0.06149
F22 -0.00498 0.08306 -0.03911
F23 0.10118 0.01451 0.05051
F24 -0.00858 -0.01029 0.01705
Cr1 0.00877 -0.00921 0.07430
Cr2 -0.00887 -0.00980 -0.07283
Cr3 -0.00724 -0.00815 0.07347
Cr4 0.00454 -0.00470 -0.08166
Pt1 -0.00006 -0.02774 -0.00029
Pt2 0.01562 -0.00788 0.00208
Pt3 0.06624 -0.03684 0.02531
Pt4 -0.06703 -0.03529 -0.02409

strain yz +2%
b1 8×7×2 -0.42562063 149.42375219 148.99813156
b2 8×7×2 0.62285182 130.07252875 130.69538057
b3 8×7×2 -0.08085462 145.07313747 144.99228284
stress -0.0530 -0.1688 -0.1643 1.6234 0.2091 -0.2465
Be1 -0.01983 0.00490 -0.23915
Be2 -0.01945 0.00913 0.21104
F1 0.04895 -0.05186 -0.05451
F2 0.06420 -0.06386 0.05644
F3 0.04690 -0.05641 -0.05198
F4 0.06081 -0.06330 0.05556
F5 0.05650 0.06060 -0.06364
F6 0.05812 0.06077 0.05148
F7 0.05371 0.06101 0.05447
F8 0.05244 0.05596 -0.06575
F9 -0.10510 -0.00329 0.12832
F10 -0.10636 0.06208 -0.13930
F11 -0.00782 -0.02754 -0.07251
F12 0.04678 -0.08985 -0.04523
F13 0.05228 0.10204 -0.05391
F14 -0.00576 0.02927 -0.07320
F15 -0.03898 0.02664 -0.02495
F16 -0.16341 -0.05507 0.24222
F17 0.03144 -0.10760 -0.09236
F18 0.00448 0.02169 -0.01614
F19 -0.10322 0.02600 0.04433
F20 -0.11482 0.07130 -0.13616
F21 -0.10761 0.00176 0.12869
F22 -0.10096 -0.05976 -0.13596
F23 0.16573 0.02484 -0.03025
F24 0.00922 -0.01527 0.02792
Cr1 0.01033 0.09995 0.01285
Cr2 -0.00275 -0.11277 0.01368
Cr3 0.01664 0.09339 0.01387
Cr4 0.05801 -0.05019 0.00020
Pt1 0.05671 -0.00740 -0.03356
Pt2 -0.03947 -0.04002 0.01747
Pt3 0.01631 -0.11089 0.13572
Pt4 0.02597 0.10372 0.13440

strain yz -2%
b1 8×7×2 -0.40642878 149.42375219 149.01732342
b2 8×7×2 0.62412172 130.07252875 130.69665047
b3 8×7×2 -0.07846108 145.07313747 144.99467639
stress -0.0264 0.0909 0.0629 -1.6115 -0.1859 0.2363
Be1 0.01298 0.00724 0.24080
Be2 0.01148 -0.02199 -0.21267
F1 -0.05669 0.05725 0.06230
F2 -0.05702 0.06052 -0.05065
F3 -0.05417 0.06142 0.05880
F4 -0.05357 0.05868 -0.04917
F5 -0.04955 -0.05550 0.05637
F6 -0.06636 -0.06543 -0.05841
F7 -0.06066 -0.06453 -0.06030
F8 -0.04506 -0.05109 0.05809
F9 0.10646 -0.00160 -0.12736
F10 0.10113 -0.05741 0.13669
F11 0.00729 0.02835 0.07406
F12 -0.05401 0.10369 0.05074
F13 -0.04540 -0.08882 0.04812
F14 0.00661 -0.02848 0.07194
F15 0.03601 -0.02176 0.02123
F16 0.15657 0.03934 -0.23416
F17 -0.02940 0.11757 0.10408
F18 -0.00420 -0.01806 0.01540
F19 0.11315 -0.03145 -0.04931
F20 0.10998 -0.06753 0.12887
F21 0.10614 -0.00646 -0.12958
F22 0.10591 0.06445 0.13822
F23 -0.14855 -0.01877 0.02507
F24 -0.00831 0.01205 -0.02763
Cr1 -0.00756 -0.10123 -0.01188
Cr2 0.00070 0.11174 -0.01262
Cr3 -0.01466 -0.09644 -0.01087
Cr4 -0.05867 0.04875 -0.00391
Pt1 -0.05701 -0.00447 0.03339
Pt2 0.03801 0.03803 -0.01572
Pt3 -0.01972 0.10308 -0.13728
Pt4 -0.02185 -0.11115 -0.13251

strain xz +2%
b1 8×7×2 -0.41482045 149.42375219 149.00893174
b2 8×7×2 0.62620358 130.07252875 130.69873233
b3 8×7×2 -0.08048449 145.07313747 144.99265297
stress 0.2913 -0.2998 0.3009 0.1979 2.3405 -0.0303
Be1 0.01672 -0.02506 0.04993
Be2 -0.00090 -0.01321 0.14491
F1 -0.10824 0.04909 0.10060
F2 -0.06622 0.04182 -0.09244
F3 -0.09381 0.04771 0.11323
F4 -0.09154 0.04373 -0.08785
F5 0.08631 0.04512 -0.10399
F6 0.09499 0.04993 0.09745
F7 0.07412 0.04488 0.09752
F8 0.10682 0.04454 -0.09951
F9 0.01405 -0.13715 0.04337
F10 0.05422 -0.13021 -0.01942
F11 -0.21495 -0.00630 -0.15853
F12 -0.01647 0.06902 0.04192
F13 0.01462 0.06619 -0.04234
F14 0.21726 -0.00497 0.15953
F15 -0.07798 -0.02858 0.05568
F16 0.04455 -0.19874 -0.01148
F17 0.15114 0.01494 0.11416
F18 0.01333 0.00004 0.02298
F19 -0.06174 -0.09670 -0.15739
F20 -0.06957 -0.13249 -0.04746
F21 -0.01233 -0.13848 -0.03923
F22 -0.05164 -0.12937 0.03028
F23 0.02450 0.14893 -0.18315
F24 -0.02560 0.01339 0.02890
Cr1 0.01130 0.05867 -0.01624
Cr2 -0.00755 0.04979 -0.00004
Cr3 0.00365 0.05771 0.01837
Cr4 -0.04528 0.05897 -0.02174
Pt1 -0.00072 0.09648 -0.00327
Pt2 0.01971 0.01386 -0.02914
Pt3 -0.04322 0.01081 -0.00457
Pt4 0.04045 0.01563 -0.00095

strain xz -2%
b1 8×7×2 -0.41727543 149.42375219 149.00647676
b2 8×7×2 0.62091809 130.07252875 130.69344684
b3 8×7×2 -0.07884526 145.07313747 144.99429220
stress -0.4549 0.2148 -0.4926 -0.1972 -2.3857 0.0163
Be1 -0.01924 0.02831 -0.05231
Be2 0.00072 0.00843 -0.14301
F1 0.09915 -0.04234 -0.09004
F2 0.07790 -0.04837 0.10432
F3 0.08449 -0.04188 -0.10208
F4 0.10125 -0.05038 0.09886
F5 -0.07650 -0.03919 0.09269
F6 -0.10499 -0.05718 -0.10831
F7 -0.08581 -0.05202 -0.10943
F8 -0.09716 -0.03741 0.08816
F9 -0.01209 0.12428 -0.04028
F10 -0.05725 0.14491 0.02334
F11 0.24696 0.00747 0.18209
F12 0.01337 -0.06598 -0.04053
F13 -0.01208 -0.06433 0.04110
F14 -0.24911 0.00617 -0.18295
F15 0.06995 0.02418 -0.04414
F16 -0.04116 0.18056 0.00677
F17 -0.17751 -0.02204 -0.13802
F18 -0.01530 -0.00327 -0.02265
F19 0.07287 0.10156 0.16887
F20 0.08698 0.14944 0.05788
F21 0.01018 0.12573 0.03649
F22 0.05398 0.14412 -0.03483
F23 -0.01673 -0.14321 0.17826
F24 0.02217 -0.00877 -0.02910
Cr1 -0.00704 -0.06185 0.02336
Cr2 0.00432 -0.05279 -0.00703
Cr3 -0.00696 -0.05680 -0.01123
Cr4 0.04728 -0.05809 0.01613
Pt1 0.00079 -0.08651 0.00276
Pt2 -0.01680 -0.01273 0.02903
Pt3 0.04680 -0.01781 0.00362
Pt4 -0.04341 -0.02222 0.00229

strain xy +2%
b1 8×7×2 -0.42720309 149.42375219 148.99654910
b2 8×7×2 0.62112765 130.07252875 130.69365641
b3 8×7×2 -0.08220811 145.07313747 144.99092935
stress 0.0590 0.0058 0.1583 -0.2376 -0.0155 2.4434
Be1 0.15256 0.08507 -0.04229
Be2 -0.13874 0.14161 -0.03718
F1 0.06926 -0.11633 0.07979
F2 -0.07506 0.11569 0.08356
F3 0.07402 -0.11434 0.07770
F4 -0.05991 0.10355 0.08794
F5 0.07198 0.11083 0.07664
F6 -0.04588 -0.08607 0.08031
F7 -0.06313 -0.09540 0.07737
F8 0.05821 0.09787 0.07200
F9 0.11720 -0.01872 -0.12153
F10 -0.09788 0.06940 -0.10517
F11 -0.16137 0.21586 -0.00211
F12 0.18966 -0.28771 0.05941
F13 0.16834 0.25695 0.05373
F14 -0.13856 -0.19097 -0.00046
F15 0.03003 0.02390 -0.01249
F16 0.14686 0.03437 -0.15882
F17 0.07117 0.00178 0.04340
F18 -0.05577 -0.06207 0.00992
F19 -0.03311 -0.06173 -0.08014
F20 -0.14575 0.03043 -0.12036
F21 0.11485 0.00872 -0.11885
F22 -0.09248 -0.06781 -0.10017
F23 -0.06745 -0.11977 0.16318
F24 0.03945 -0.08485 0.01555
Cr1 0.03042 -0.02076 -0.04612
Cr2 0.02727 0.02126 -0.04591
Cr3 -0.00493 -0.01374 -0.04461
Cr4 -0.00860 -0.00249 -0.02522
Pt1 -0.20344 0.00836 0.12106
Pt2 -0.00478 0.01328 -0.02429
Pt3 0.01432 0.17887 -0.00847
Pt4 0.02124 -0.17505 -0.00726

strain xy -2%
b1 8×7×2 -0.40481032 149.42375219 149.01894187
b2 8×7×2 0.62585725 130.07252875 130.69838600
b3 8×7×2 -0.07710277 145.07313747 144.99603470
stress -0.2061 -0.2090 -0.2384 0.2451 0.0315 -2.4452
Be1 -0.15758 -0.09687 0.04178
Be2 0.13615 -0.13041 0.03734
F1 -0.05772 0.10014 -0.07427
F2 0.06406 -0.09919 -0.07904
F3 -0.06206 0.09786 -0.07312
F4 0.04900 -0.08784 -0.08366
F5 -0.08399 -0.12794 -0.08185
F6 0.05580 0.10122 -0.08577
F7 0.07374 0.11137 -0.08195
F8 -0.06974 -0.11394 -0.07697
F9 -0.11547 0.01365 0.11842
F10 0.09214 -0.06408 0.10017
F11 0.14020 -0.19002 0.00218
F12 -0.17188 0.25867 -0.05515
F13 -0.18593 -0.28692 -0.05747
F14 0.15969 0.21703 0.00044
F15 -0.03299 -0.02763 0.01564
F16 -0.14756 -0.04420 0.16349
F17 -0.06934 -0.00214 -0.04378
F18 0.05742 0.07434 -0.01062
F19 0.03841 0.06548 0.08318
F20 0.14356 -0.02700 0.11823
F21 -0.11661 -0.01340 0.12162
F22 0.09805 0.07344 0.10495
F23 0.07199 0.12768 -0.17050
F24 -0.03923 0.07334 -0.01466
Cr1 -0.02677 0.01878 0.03854
Cr2 -0.02992 -0.02266 0.05354
Cr3 0.00585 0.01348 0.03878
Cr4 0.00880 0.00211 0.03182
Pt1 0.20321 0.00947 -0.12149
Pt2 0.00410 -0.01408 0.02411
Pt3 -0.02201 -0.18175 0.01322
Pt4 -0.01336 0.17200 0.00299
```

A change of one cycle is a polarisation of one electron's charge times that vector over the volume. For the strain yy the phases change by -0.00241, -0.01244, -0.00016 over 2%. Multiplying by the unstrained vectors, dividing by 405.14 Å³ and by the strain, and taking 1 e/Å² as 16.022 C/m² gives -0.021, -0.118, -0.006 C/m² along x, y and z. Here and below a 3×6 matrix has the polarisation along x, y and z as rows and the strains xx, yy, zz, yz, xz and xy as columns. With the atoms held, and averaged over the symmetry, the piezoelectric tensor e in C/m² is:

```
 0.037  -0.021  -0.013  -0.084   0.012  -0.096
-0.001  -0.118   0.001  -0.005   0.026  -0.019
 0.002  -0.006   0.005  -0.044  -0.030  -0.095
```

Real atoms don't stay put. The strain's forces on them, Λ, shift them by Φ⁻¹Λ, where Φ is the force constants, and the Born charges turn those shifts into a polarisation. The shifts, in Å for a strain of 1, are the following for one atom of each site, along x, y and z:

| Site | xx | yy | zz | yz | xz | xy |
| --- | --- | --- | --- | --- | --- | --- |
| Be1 | 2.41 -1.19 -0.52 | 1.61 -1.80 -0.58 | 2.30 -3.32 -1.58 | 1.42 -2.81 -1.49 | -0.87 1.11 -0.09 | 0.56 0.43 -0.03 |
| Be2 | 2.66 -0.80 -0.03 | 1.82 -1.81 -0.77 | 2.62 -2.22 -1.02 | 1.37 -3.19 0.09 | -0.74 1.35 1.78 | -0.30 0.88 -0.34 |
| F1 | -1.45 1.35 0.13 | -1.62 1.84 0.62 | -1.07 2.73 0.10 | -1.14 2.24 0.71 | 1.00 -1.94 -0.58 | 0.37 -1.68 0.23 |
| F2 | -1.38 0.54 0.59 | -1.09 0.21 0.09 | -1.24 3.13 0.21 | -1.18 2.14 1.13 | 1.36 -1.61 -0.48 | -0.10 -0.67 0.06 |
| F3 | 0.20 0.06 -0.84 | 0.59 -0.47 -0.54 | 0.19 -1.44 -1.47 | 0.52 -1.24 -0.34 | -2.37 1.57 0.39 | -0.04 0.14 0.52 |
| F4 | -0.21 -1.11 -1.58 | 0.62 -2.49 -1.10 | -0.34 -1.45 -1.69 | 0.51 -1.25 -0.38 | -2.32 1.61 -0.11 | -0.24 1.29 0.71 |
| F5 | -1.18 1.54 1.12 | -0.92 2.01 0.94 | -0.73 3.08 2.93 | -1.19 3.06 0.64 | 2.64 -2.20 -0.53 | 0.56 -0.53 0.19 |
| F6 | -1.30 0.80 1.53 | -1.51 0.42 1.27 | -0.75 3.45 1.62 | -1.02 2.78 0.61 | 2.19 -1.83 0.03 | -0.19 -1.23 0.29 |
| F7 | 0.08 -1.19 -0.33 | 0.60 -2.29 0.12 | -0.12 -1.36 0.62 | 0.33 -0.43 -0.24 | -1.61 1.30 0.65 | -0.56 0.60 0.78 |
| F8 | -0.22 -0.03 -0.43 | 0.76 -0.38 -0.20 | -0.36 -1.51 0.14 | 0.31 -0.36 -0.78 | -1.49 1.19 -0.43 | 0.20 1.24 0.78 |
| F9 | -0.44 1.41 0.98 | -1.16 1.97 0.68 | -1.27 2.46 0.14 | -1.17 1.46 0.82 | 0.67 -1.38 0.00 | 0.58 -1.08 -0.52 |
| F10 | -0.12 -0.66 -0.32 | 0.81 -1.16 0.13 | -0.64 -1.87 -0.56 | -0.03 0.17 -0.44 | -1.26 0.43 -0.22 | -0.45 1.34 -0.03 |
| F11 | -1.17 -0.22 -0.63 | -0.06 0.11 0.26 | -1.18 0.15 -0.20 | -0.07 0.34 -0.28 | -1.01 0.54 -0.33 | -0.58 1.11 -0.56 |
| F12 | -1.28 0.58 -0.38 | -0.28 2.44 -1.46 | -0.68 0.44 -0.31 | -0.11 0.24 -0.02 | -0.51 0.74 -0.09 | 0.23 -0.23 0.84 |
| F13 | -0.22 0.79 0.50 | -0.59 2.79 1.84 | -1.14 1.07 1.21 | -0.53 1.91 0.04 | 0.46 0.37 -0.30 | 0.29 -0.10 0.79 |
| F14 | -0.32 0.10 0.91 | -0.83 0.59 0.24 | -0.67 1.04 1.51 | -0.30 1.64 -0.05 | 1.12 -0.10 -0.15 | -0.50 -1.42 -0.65 |
| F15 | 1.32 -0.50 -0.46 | 1.24 -1.80 -0.76 | 1.48 -1.60 -0.13 | 1.04 -1.92 0.05 | -1.77 1.94 1.44 | -0.19 1.16 -0.01 |
| F16 | -1.02 2.05 1.32 | -1.29 2.76 0.82 | -0.61 4.18 1.76 | -1.61 2.22 2.32 | 3.58 -2.81 0.18 | 0.73 -0.63 -0.96 |
| F17 | 1.94 -0.17 -0.05 | 1.34 -1.67 -1.13 | 3.40 -3.56 -1.14 | 1.86 -5.04 0.29 | 0.22 0.67 1.90 | -0.07 0.49 -0.29 |
| F18 | 4.41 -2.65 0.09 | 2.11 -3.29 -0.33 | 2.69 -3.32 -0.65 | 1.29 -2.76 -0.45 | -0.69 1.16 1.23 | -0.01 0.21 -0.12 |
| F19 | -0.24 -0.72 -1.50 | 0.42 -1.39 -0.84 | 0.84 -1.88 -1.78 | 0.90 -1.58 -1.51 | -1.93 1.92 -1.11 | 0.18 -0.21 0.08 |
| F20 | -1.06 0.03 0.71 | -1.70 0.92 1.41 | -1.70 2.26 1.13 | -1.50 3.25 0.41 | 3.17 -3.35 -1.69 | -0.63 -0.43 -0.19 |
| F21 | -0.91 0.53 -1.16 | 0.61 0.56 -0.79 | -0.10 0.07 -0.33 | -0.28 -0.20 0.16 | -1.20 0.41 0.12 | 0.45 0.99 -0.21 |
| F22 | -1.14 0.40 0.56 | -1.31 0.55 0.33 | -0.75 1.27 1.98 | -1.30 1.62 0.22 | 0.86 -1.89 -0.21 | -0.09 -1.78 -0.32 |
| F23 | 1.05 -3.42 -1.26 | 0.69 -2.57 -0.91 | 1.62 -4.99 -3.08 | 2.57 -4.62 -2.31 | -0.24 0.31 -1.24 | -0.35 0.39 0.53 |
| F24 | 4.19 0.47 0.27 | 1.94 -0.43 -0.48 | 2.45 -2.44 -1.88 | 1.39 -3.37 -0.50 | -0.82 1.33 1.04 | 0.37 0.66 -0.41 |
| Cr1 | -0.35 -0.41 -0.60 | 0.54 -1.17 -0.02 | -0.36 -1.31 -0.91 | 0.24 -0.35 -0.27 | -1.75 1.33 0.09 | -0.07 0.87 0.01 |
| Cr2 | -1.08 1.17 0.65 | -1.19 1.18 0.22 | -1.03 2.99 1.56 | -1.24 2.09 0.60 | 1.48 -1.65 -0.24 | 0.23 -1.12 -0.39 |
| Cr3 | -1.13 1.14 1.08 | -1.38 1.40 1.25 | -0.89 3.48 0.86 | -1.26 3.04 1.02 | 2.16 -1.95 -0.55 | 0.21 -0.94 -0.53 |
| Cr4 | -0.03 -0.57 -1.09 | 0.74 -1.37 -0.84 | 0.00 -1.41 -0.38 | 0.51 -1.28 -0.59 | -2.21 1.65 0.12 | -0.12 0.75 0.20 |
| Pt1 | -0.73 -0.16 0.11 | -0.43 1.34 0.22 | -0.88 0.59 0.59 | -0.23 1.05 -0.08 | 0.03 0.41 -0.20 | -0.59 -0.17 -0.24 |
| Pt2 | 0.17 -0.25 0.51 | -0.22 0.08 0.07 | 0.69 -0.07 -0.05 | 0.41 -0.87 0.30 | 1.84 -1.24 -0.28 | -0.14 -0.02 -0.36 |
| Pt3 | -0.77 0.42 -0.17 | 0.05 1.26 -0.23 | -0.96 0.33 -0.19 | -0.09 0.31 0.05 | -0.69 0.56 -0.07 | 0.09 0.53 0.11 |
| Pt4 | -0.70 0.66 0.27 | -0.91 1.64 0.48 | -0.82 1.01 0.97 | -0.42 1.70 0.24 | 0.71 0.07 -0.09 | 0.17 -0.84 0.03 |

They add this to e, in C/m²:

```
-0.083   0.028  -0.025   0.107  -0.018   0.002
-0.113  -0.105   0.081   0.041  -0.036   0.038
 0.012   0.018   0.043   0.024   0.047   0.050
```

So the whole tensor is:

```
-0.046   0.007  -0.038   0.023  -0.006  -0.094
-0.115  -0.223   0.082   0.037  -0.009   0.019
 0.014   0.013   0.048  -0.020   0.017  -0.044
```

Its largest entry has a size of 0.22 ± 0.05 C/m². Worked out again, it changes by 0.045 with every frequency raised by 32.13%, as the tests moved the first frozen mode, with its noise added in quadrature.

The same shifts lower the elastic constants by ΛᵀΦ⁻¹Λ/V, from a mean of 230.2 GPa for C₁₁, C₂₂ and C₃₃ with the atoms held to 117.9. At zero field, in GPa, they are:

```
119.9   55.8   57.2   -6.1    5.7    5.6
 55.8  110.7   44.9   -9.8   -2.1    5.8
 57.2   44.9  123.0  -16.2   16.9    7.4
 -6.1   -9.8  -16.2   23.1   12.3   -5.1
  5.7   -2.1   16.9   12.3   46.3   -2.1
  5.6    5.8    7.4   -5.1   -2.1   58.7
```

The response to a stress is d = e C⁻¹, in pC/N:

```
-0.46   0.45   0.00   0.92  -0.37  -1.54
-0.84  -2.43   2.64   3.40  -2.05   0.53
-0.03  -0.01   0.21  -1.25   0.58  -0.87
```

Over all directions, the largest longitudinal coefficient, the charge on two faces for a force across them, is 3.1 ± 1.8 pC/N, along (0.26, -0.92, 0.30). Worked out again, it changes by 1.73 with every frequency raised by 32.13%, as the tests moved the first frozen mode, with its noise added in quadrature. The strained cells' mesh, cutoff and step weren't tested, and aren't in these error bars. In Kelvin's form, which doubles the shear constants, the lowest eigenvalue of the elastic constants is 24.9 GPa.

The log of the vibrations tells of the spins and the U.

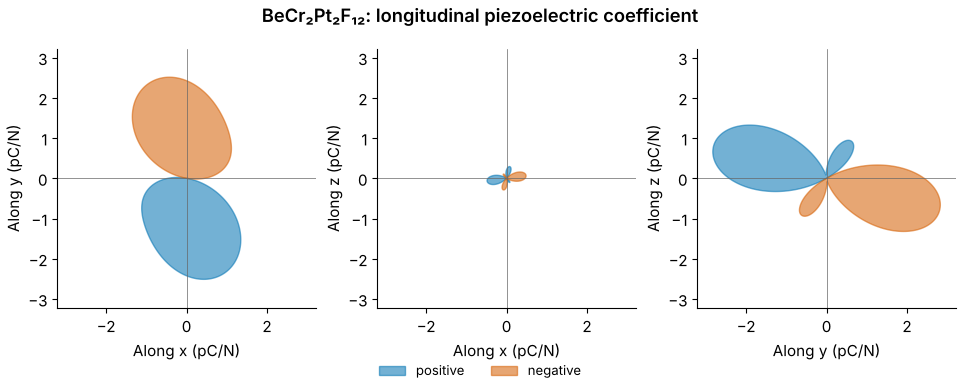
The longitudinal piezoelectric coefficient of polymorph S10 of BeCr2Pt2F12 in the three Cartesian planes. The distance from the centre is its size along that direction, and the colour its sign. A plane that looks empty has almost none.

## Polarisation

The point group 1 is polar. A polarisation has a meaning only against a non-polar reference, and the nearest centrosymmetric arrangement that was found in this cell needs an atom to move by 2.44 Å, so none is given.

## Second harmonics

The second-harmonic coefficients weren't calculated in these runs, since third-order perturbation theory was used only without spin.

The error bars are numerical, and rounded up. They leave out the functional's own error, which is usually the larger, and all effects of temperature.

```
Our DFT code, r²SCAN+rVV10+U with spin, the stress and forces of a strained cell: 34 atoms (P1 at rest), 8×7×2 k-points, 500 eV, 45 s (median of 12 runs) on one NVIDIA GB200 GPU
```

## Limits

All values are at 0 K, for a single domain.
